# Isotope shifts of the vibrations: KTlV6Ag2Au2O18, polymorph F1

The nominal charges in KTlV6Ag2Au2O18 are K +1, Tl +1, V +5, Ag +1, Au +1 and O -2.

## Ordering F1-3 (P1)

It stands for 68% of the polymorph at 300 K. Its modes are its own, so what follows isn't averaged with other orderings.

The modes are from r²SCAN+rVV10, in our DFT code.

Changing an isotope changes the masses and leaves the force constants alone, so the shifts show which atoms each line belongs to. The dynamical matrix was built again from the force constants that were calculated for the vibrations at Γ, with each of the elements below in turn given another mass, and modes were paired by the overlap of their eigenvectors. A star marks a pair whose squared overlap is under 0.7, where the new mass mixes neighbouring modes and the shift means little. The masses are physical constants.

| Element | Usual mass (amu) | Substituted mass (amu) |
| --- | --- | --- |
| O | 15.999 | 17.999 |
| K | 39.098 | 40.962 |
| Ag | 107.868 | 108.905 |

| cm⁻¹ | Symmetry | O's share (%), and shift with ¹⁸O (cm⁻¹) | K's share (%), and shift with ⁴¹K (cm⁻¹) | Ag's share (%), and shift with ¹⁰⁹Ag (cm⁻¹) |
| --- | --- | --- | --- | --- |
| 28.8 | A | 3, -0.05 | 0, 0.00 | 5, -0.01 |
| 33.4 | A | 4, -0.09 | 0, 0.00 | 20, -0.03 |
| 35.7 | A | 4, -0.08 | 1, -0.01 | 5, -0.01 |
| 37.2 | A | 4, -0.10 | 1, -0.01 | 27, -0.05 |
| 39.8 | A | 9, -0.22 | 1, -0.01 | 15, -0.03 |
| 42.1 | A | 3, -0.07 | 0, 0.00 | 9, -0.02 |
| 46.3 | A | 4, -0.12 | 0, 0.00 | 24, -0.05 |
| 47.3 | A | 5, -0.16 | 1, -0.01 | 11, -0.02 |
| 52.8 | A | 10, -0.35 | 0, 0.00 | 31, -0.08 |
| 54.4 | A | 6, -0.20 | 0, 0.00 | 16, -0.04 |
| 55.6 | A | 10, -0.37 | 1, -0.01 | 24, -0.06 |
| 57.6 | A | 9, -0.32 | 2, -0.02 | 19, -0.05 |
| 59.2 | A | 5, -0.20 | 1, -0.01 | 49, -0.14 |
| 59.9 | A | 10, -0.37 | 0, -0.01 | 52, -0.15 |
| 63.5 | A | 12, -0.46 | 0, 0.00 | 38, -0.12 |
| 64.1 | A | 9, -0.36 | 0, -0.01 | 43, -0.13 |
| 66.3 | A | 10, -0.39 | 2, -0.03 | 46, -0.14 |
| 67.6 | A | 11, -0.46 | 1, -0.02 | 37, -0.12 |
| 71.3 | A | 13, -0.59 | 2, -0.04 | 46, -0.15 |
| 73.8 | A | 17, -0.78 | 1, -0.02 | 30, -0.11 |
| 75.3 | A | 13, -0.60 | 1, -0.02 | 39, -0.14 |
| 79.2 | A | 12, -0.63 | 1, -0.02 | 40, -0.15 |
| 79.8 | A | 17, -0.80 | 1, -0.03 | 33, -0.12 |
| 80.8 | A | 13, -0.64 | 2, -0.03 | 40, -0.15 |
| 85.5 | A | 7, -0.39 | 1, -0.03 | 71, -0.29 |
| 87.3 | A | 12, -0.64 | 1, -0.03 | 46, -0.19 |
| 91.8 | A | 21, -1.21 | 3, -0.07 | 31, -0.14 |
| 95.1 | A | 43, -2.48 | 7, -0.17 | 22, -0.10 |
| 100.3 | A | 27, -1.69 | 17, -0.47 | 16, -0.07 |
| 102.8 | A | 25, -1.73 | 11, -0.32 | 33, -0.16 |
| 106.3 | A | 15, -1.05 | 18, -0.62 | 31, -0.15 |
| 108.3 | A | 26, -1.65 | 47, -0.97 | 4, -0.02 |
| 112.7 | A | 32, -2.26 | 23, -1.13* | 12, -0.07 |
| 113.2 | A | 40, -2.93 | 27, -0.35* | 9, -0.05 |
| 115.7 | A | 41, -2.71 | 14, -0.42 | 7, -0.04 |
| 117.5 | A | 43, -2.70 | 24, -0.50 | 7, -0.04 |
| 120.5 | A | 25, -1.85 | 49, -1.38 | 7, -0.04 |
| 123.2 | A | 39, -2.81 | 11, -0.33 | 19, -0.11 |
| 125.2 | A | 27, -2.04 | 43, -1.33 | 3, -0.02 |
| 128.5 | A | 42, -3.57 | 13, -0.42 | 8, -0.05 |
| 129.4 | A | 39, -2.48 | 29, -0.67 | 8, -0.05 |
| 137.5 | A | 44, -3.55 | 19, -0.55 | 8, -0.05 |
| 141.5 | A | 53, -4.47 | 7, -0.22 | 7, -0.04 |
| 144.2 | A | 40, -3.44 | 18, -0.62 | 3, -0.02 |
| 148.9 | A | 60, -5.12 | 2, -0.07 | 5, -0.03 |
| 153.7 | A | 58, -5.55 | 4, -0.15 | 6, -0.04 |
| 155.0 | A | 56, -5.15 | 2, -0.06 | 7, -0.05 |
| 155.9 | A | 55, -4.97 | 3, -0.11 | 6, -0.05 |
| 156.9 | A | 50, -4.61 | 8, -0.34 | 2, -0.02 |
| 161.4 | A | 46, -4.72 | 13, -0.56 | 3, -0.02 |
| 163.3 | A | 55, -5.31 | 11, -0.34 | 8, -0.06 |
| 166.7 | A | 52, -5.12 | 5, -0.18 | 4, -0.03 |
| 169.9 | A | 60, -6.21 | 7, -0.39 | 2, -0.02 |
| 172.6 | A | 40, -3.79 | 27, -0.96 | 2, -0.01 |
| 176.6 | A | 63, -6.73 | 11, -0.55 | 3, -0.02 |
| 178.9 | A | 53, -5.31 | 18, -0.62 | 1, -0.01 |
| 182.3 | A | 51, -5.54 | 6, -0.19 | 3, -0.03 |
| 187.7 | A | 48, -5.96 | 4, -0.15 | 4, -0.03 |
| 189.6 | A | 58, -6.50 | 4, -0.15 | 2, -0.01 |
| 192.1 | A | 39, -4.13 | 2, -0.07 | 2, -0.02 |
| 194.4 | A | 62, -7.07 | 3, -0.16 | 3, -0.03 |
| 200.1 | A | 65, -7.52 | 11, -0.49 | 2, -0.02 |
| 203.3 | A | 66, -7.61 | 4, -0.18 | 2, -0.02 |
| 209.1 | A | 70, -8.65 | 2, -0.07 | 2, -0.02 |
| 211.6 | A | 68, -8.07 | 2, -0.11 | 2, -0.02 |
| 212.4 | A | 76, -9.59 | 2, -0.10 | 4, -0.04 |
| 216.4 | A | 70, -9.19 | 3, -0.15 | 1, -0.01 |
| 217.6 | A | 69, -8.61 | 3, -0.15 | 1, -0.01 |
| 222.3 | A | 79, -9.98 | 1, -0.04 | 1, -0.01 |
| 225.4 | A | 71, -9.35 | 2, -0.10 | 1, -0.01 |
| 227.3 | A | 61, -8.42 | 1, -0.03 | 1, -0.01 |
| 230.5 | A | 66, -8.91 | 2, -0.08 | 1, -0.01 |
| 233.3 | A | 85, -11.25 | 0, -0.02 | 1, -0.01 |
| 235.8 | A | 67, -9.41 | 0, -0.02 | 1, -0.01 |
| 237.1 | A | 70, -9.31 | 2, -0.10 | 2, -0.02 |
| 243.4 | A | 76, -10.71 | 1, -0.08 | 1, -0.01 |
| 244.2 | A | 77, -11.20* | 1, -0.07 | 1, -0.01 |
| 245.8 | A | 77, -10.66 | 1, -0.03 | 0, 0.00 |
| 246.9 | A | 80, -11.22 | 3, -0.18 | 0, 0.00 |
| 249.3 | A | 76, -10.74 | 3, -0.15 | 1, -0.01 |
| 252.6 | A | 82, -11.76 | 1, -0.04 | 1, -0.01 |
| 259.8 | A | 76, -11.61 | 2, -0.14 | 1, -0.01 |
| 264.2 | A | 76, -11.18 | 4, -0.21 | 1, -0.01 |
| 266.2 | A | 82, -12.46 | 2, -0.10 | 0, -0.01 |
| 271.3 | A | 76, -11.66 | 0, -0.01 | 1, -0.01 |
| 273.9 | A | 77, -11.83 | 1, -0.07 | 1, -0.01 |
| 285.5 | A | 86, -14.09 | 1, -0.03 | 1, -0.01 |
| 290.4 | A | 82, -13.50 | 0, -0.01 | 1, -0.01 |
| 296.1 | A | 80, -13.50 | 1, -0.04 | 0, 0.00 |
| 301.3 | A | 83, -14.19 | 0, -0.01 | 0, 0.00 |
| 305.2 | A | 84, -14.44 | 0, -0.01 | 2, -0.03 |
| 308.6 | A | 84, -14.79 | 0, -0.01 | 1, -0.01 |
| 316.2 | A | 66, -11.71 | 0, -0.01 | 0, 0.00 |
| 317.2 | A | 77, -14.44 | 0, -0.03 | 1, -0.02 |
| 323.0 | A | 64, -11.95 | 0, 0.00 | 1, -0.01 |
| 325.1 | A | 83, -15.52 | 0, -0.01 | 0, 0.00 |
| 334.6 | A | 71, -13.84 | 0, -0.02 | 0, -0.01 |
| 341.3 | A | 86, -16.86 | 0, -0.01 | 0, 0.00 |
| 347.1 | A | 91, -18.01 | 0, 0.00 | 0, -0.01 |
| 352.2 | A | 89, -17.94 | 0, -0.01 | 0, 0.00 |
| 364.1 | A | 81, -16.49* | 0, 0.00 | 0, 0.00 |
| 366.0 | A | 91, -19.99* | 0, 0.00 | 0, 0.00 |
| 368.8 | A | 86, -18.40 | 0, 0.00 | 0, 0.00 |
| 371.0 | A | 80, -17.67 | 0, 0.00 | 0, 0.00 |
| 373.9 | A | 82, -18.07 | 0, 0.00 | 0, -0.01 |
| 376.8 | A | 86, -18.92 | 0, 0.00 | 0, 0.00 |
| 379.5 | A | 92, -19.86 | 0, 0.00 | 0, 0.00 |
| 384.5 | A | 81, -18.31 | 0, 0.00 | 0, 0.00 |
| 386.3 | A | 78, -18.30 | 0, 0.00 | 0, 0.00 |
| 393.5 | A | 76, -17.11 | 0, 0.00 | 0, 0.00 |
| 396.0 | A | 84, -20.37 | 0, 0.00 | 0, 0.00 |
| 397.2 | A | 67, -13.78* | 0, 0.00 | 0, 0.00 |
| 399.8 | A | 75, -19.65* | 0, 0.00 | 0, 0.00 |
| 404.1 | A | 78, -18.51 | 0, 0.00 | 0, 0.00 |
| 405.1 | A | 62, -15.41 | 0, 0.00 | 0, 0.00 |
| 410.4 | A | 70, -15.99* | 0, -0.01 | 0, 0.00 |
| 412.4 | A | 82, -20.24* | 0, 0.00 | 0, 0.00 |
| 417.7 | A | 81, -19.87* | 0, 0.00 | 0, 0.00 |
| 419.0 | A | 61, -13.56* | 0, 0.00 | 0, 0.00 |
| 420.2 | A | 55, -13.16* | 0, 0.00 | 0, 0.00 |
| 423.5 | A | 48, -12.13 | 0, 0.00 | 0, 0.00 |
| 429.0 | A | 58, -15.26* | 0, 0.00 | 0, 0.00 |
| 432.7 | A | 77, -19.53 | 0, 0.00 | 0, 0.00 |
| 436.1 | A | 78, -19.06* | 0, 0.00 | 0, 0.00 |
| 439.9 | A | 69, -18.27* | 0, -0.01 | 0, 0.00 |
| 442.2 | A | 60, -15.74* | 0, -0.01 | 0, 0.00 |
| 444.1 | A | 74, -20.09 | 0, 0.00 | 0, 0.00 |
| 447.5 | A | 70, -16.34 | 0, 0.00 | 0, 0.00 |
| 452.5 | A | 75, -18.56* | 0, 0.00 | 0, 0.00 |
| 453.4 | A | 69, -16.16* | 0, -0.01 | 0, 0.00 |
| 464.3 | A | 74, -17.77 | 0, 0.00 | 0, 0.00 |
| 466.4 | A | 64, -16.47 | 0, 0.00 | 0, 0.00 |
| 470.6 | A | 66, -19.25* | 0, 0.00 | 0, 0.00 |
| 473.9 | A | 70, -17.45* | 0, 0.00 | 0, 0.00 |
| 474.8 | A | 67, -16.35* | 0, 0.00 | 0, 0.00 |
| 480.0 | A | 70, -18.71* | 0, 0.00 | 0, 0.00 |
| 481.5 | A | 75, -18.82* | 0, -0.01 | 0, 0.00 |
| 484.9 | A | 78, -20.07* | 0, 0.00 | 0, 0.00 |
| 494.0 | A | 86, -23.40 | 0, 0.00 | 0, 0.00 |
| 499.4 | A | 85, -23.71 | 0, 0.00 | 0, 0.00 |
| 512.8 | A | 85, -24.67 | 0, 0.00 | 0, 0.00 |
| 520.3 | A | 87, -25.60 | 0, -0.01 | 0, 0.00 |
| 524.1 | A | 89, -26.27 | 0, 0.00 | 0, 0.00 |
| 652.0 | A | 88, -32.90 | 0, 0.00 | 0, 0.00 |
| 666.0 | A | 88, -33.47 | 0, 0.00 | 0, 0.00 |
| 671.1 | A | 88, -33.18 | 0, 0.00 | 0, 0.00 |
| 685.0 | A | 84, -32.86 | 0, 0.00 | 0, 0.00 |
| 702.4 | A | 86, -34.61 | 0, 0.00 | 0, 0.00 |
| 708.8 | A | 86, -36.05* | 0, 0.00 | 0, 0.00 |
| 713.2 | A | 94, -37.09* | 0, 0.00 | 0, 0.00 |
| 726.4 | A | 86, -35.74 | 0, 0.00 | 0, 0.00 |
| 730.9 | A | 85, -35.52 | 0, 0.00 | 0, 0.00 |
| 745.6 | A | 85, -36.28 | 0, 0.00 | 0, 0.00 |
| 752.1 | A | 87, -37.18 | 0, 0.00 | 0, 0.00 |
| 760.9 | A | 85, -36.77 | 0, 0.00 | 0, 0.00 |
| 777.8 | A | 83, -37.03 | 0, 0.00 | 0, 0.00 |
| 783.4 | A | 89, -39.68 | 0, 0.00 | 0, 0.00 |
| 788.1 | A | 87, -39.23 | 0, 0.00 | 0, 0.00 |
| 795.5 | A | 84, -37.68 | 0, 0.00 | 0, 0.00 |
| 812.2 | A | 82, -37.83 | 0, 0.00 | 0, 0.00 |
| 827.4 | A | 80, -38.01 | 0, 0.00 | 0, 0.00 |
| 846.7 | A | 82, -39.59 | 0, 0.00 | 0, 0.00 |
| 859.6 | A | 76, -36.93 | 0, 0.00 | 0, 0.00 |
| 862.2 | A | 72, -34.99 | 0, 0.00 | 0, 0.00 |
| 876.0 | A | 73, -36.59 | 0, 0.00 | 0, 0.00 |
| 882.3 | A | 80, -40.12 | 0, 0.00 | 0, 0.00 |
| 883.7 | A | 74, -36.94 | 0, 0.00 | 0, 0.00 |
| 894.5 | A | 84, -41.85 | 0, 0.00 | 0, 0.00 |
| 904.0 | A | 82, -42.00 | 0, 0.00 | 0, 0.00 |
| 909.0 | A | 82, -42.26 | 0, 0.00 | 0, 0.00 |
| 921.7 | A | 81, -42.41 | 0, 0.00 | 0, 0.00 |
| 922.6 | A | 80, -41.37 | 0, 0.00 | 0, 0.00 |
| 931.6 | A | 78, -41.00 | 0, 0.00 | 0, 0.00 |
| 934.0 | A | 78, -40.96 | 0, 0.00 | 0, 0.00 |
| 950.2 | A | 78, -41.71 | 0, 0.00 | 0, 0.00 |
| 962.3 | A | 77, -41.93 | 0, 0.00 | 0, 0.00 |
| 973.1 | A | 76, -41.81 | 0, 0.00 | 0, 0.00 |

For a small change of mass, or a mode that the element dominates, and unless the mode mixes with a near one of its own symmetry, a shift is close to ω[√(1 − s(1 − m/m′)) − 1], where m and m′ are the two masses and s is the element's share of the kinetic energy. That is exact for a diatomic molecule, and for any mode to first order in the change of mass. For the mode at 922 cm⁻¹ (A) with ¹⁸O that is 921.7 × [√(1 − 0.805 × 0.1111) − 1] = -42.20 cm⁻¹, against -42.41 from the whole matrix. The shifts are harmonic, and leave out the change of volume and the disorder of a mixture of isotopes.

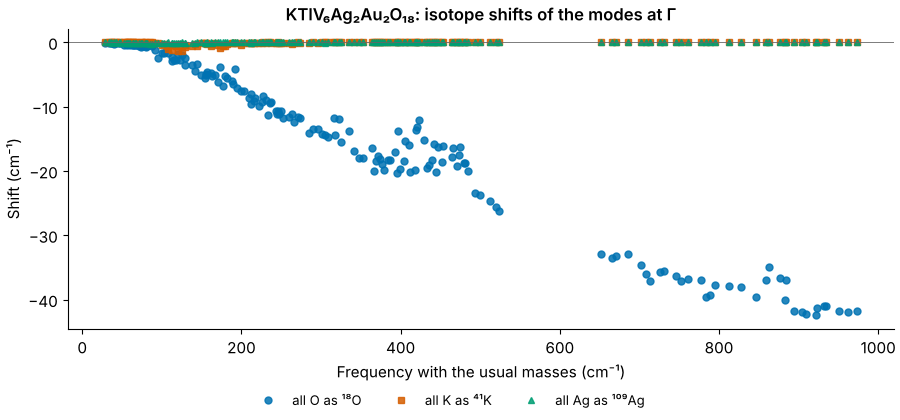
How far each real mode at Γ of ordering F1-3 (P1) moves when all atoms of one element are given another isotope's mass.

## Ordering F1-2 (P1)

It stands for 32% of the polymorph at 300 K. Its modes are its own, so what follows isn't averaged with other orderings.

The modes are from r²SCAN+rVV10, in our DFT code.

Changing an isotope changes the masses and leaves the force constants alone, so the shifts show which atoms each line belongs to. The dynamical matrix was built again from the force constants that were calculated for the vibrations at Γ, with each of the elements below in turn given another mass, and modes were paired by the overlap of their eigenvectors. A star marks a pair whose squared overlap is under 0.7, where the new mass mixes neighbouring modes and the shift means little. The masses are physical constants.

| Element | Usual mass (amu) | Substituted mass (amu) |
| --- | --- | --- |
| O | 15.999 | 17.999 |
| K | 39.098 | 40.962 |
| Ag | 107.868 | 108.905 |

| cm⁻¹ | Symmetry | O's share (%), and shift with ¹⁸O (cm⁻¹) | K's share (%), and shift with ⁴¹K (cm⁻¹) | Ag's share (%), and shift with ¹⁰⁹Ag (cm⁻¹) |
| --- | --- | --- | --- | --- |
| 30.1 | A | 3, -0.05 | 0, 0.00 | 5, -0.01 |
| 31.8 | A | 6, -0.11 | 1, 0.00 | 24, -0.04 |
| 37.2 | A | 3, -0.08 | 1, -0.01 | 5, -0.01 |
| 39.8 | A | 8, -0.21 | 1, -0.01 | 16, -0.03 |
| 40.0 | A | 4, -0.10 | 1, -0.01 | 18, -0.03 |
| 42.9 | A | 3, -0.09 | 1, -0.01 | 19, -0.04 |
| 47.1 | A | 3, -0.09 | 0, 0.00 | 18, -0.04 |
| 49.5 | A | 5, -0.15 | 0, 0.00 | 23, -0.05 |
| 52.4 | A | 4, -0.14 | 0, 0.00 | 15, -0.04 |
| 54.9 | A | 6, -0.19 | 1, -0.01 | 31, -0.08 |
| 57.2 | A | 7, -0.27 | 1, -0.01 | 23, -0.06 |
| 58.5 | A | 6, -0.23 | 0, 0.00 | 35, -0.10 |
| 60.2 | A | 6, -0.24 | 1, -0.01 | 51, -0.15 |
| 63.3 | A | 7, -0.29 | 1, -0.01 | 41, -0.13 |
| 64.9 | A | 12, -0.49 | 1, -0.01 | 38, -0.12 |
| 65.5 | A | 8, -0.33 | 1, -0.02 | 28, -0.09 |
| 67.7 | A | 9, -0.39 | 1, -0.02 | 57, -0.18 |
| 70.9 | A | 16, -0.71 | 3, -0.05 | 27, -0.09 |
| 73.5 | A | 13, -0.61 | 2, -0.04 | 49, -0.17 |
| 74.9 | A | 14, -0.64 | 1, -0.02 | 39, -0.14 |
| 77.4 | A | 14, -0.68 | 1, -0.02 | 52, -0.19 |
| 78.2 | A | 14, -0.70 | 1, -0.02 | 38, -0.14 |
| 80.3 | A | 14, -0.71 | 0, 0.00 | 29, -0.11 |
| 82.8 | A | 8, -0.42 | 1, -0.03 | 67, -0.26 |
| 84.1 | A | 17, -0.86 | 2, -0.04 | 29, -0.12 |
| 88.1 | A | 22, -1.17 | 2, -0.04 | 31, -0.13 |
| 92.2 | A | 8, -0.47 | 5, -0.12 | 43, -0.19 |
| 95.9 | A | 33, -1.99 | 15, -0.37 | 25, -0.11 |
| 102.3 | A | 31, -1.87 | 13, -0.34 | 13, -0.06 |
| 104.8 | A | 14, -1.22 | 60, -1.47 | 11, -0.05 |
| 109.2 | A | 47, -3.00 | 7, -0.21 | 7, -0.04 |
| 109.8 | A | 38, -2.67 | 10, -0.19 | 17, -0.09 |
| 112.8 | A | 45, -2.84 | 6, -0.19 | 23, -0.12 |
| 115.7 | A | 26, -1.96 | 29, -1.10 | 12, -0.07 |
| 117.9 | A | 20, -1.40 | 43, -0.97 | 13, -0.07 |
| 119.0 | A | 31, -2.10 | 32, -0.96 | 9, -0.05 |
| 122.9 | A | 32, -2.31 | 36, -0.99 | 9, -0.05 |
| 124.1 | A | 26, -1.91 | 26, -0.70 | 16, -0.10 |
| 126.9 | A | 34, -2.67 | 19, -0.52 | 13, -0.07 |
| 129.5 | A | 41, -2.96 | 20, -0.54 | 10, -0.06 |
| 133.3 | A | 46, -3.70 | 14, -0.43 | 9, -0.06 |
| 139.4 | A | 41, -3.34 | 21, -0.59 | 9, -0.06 |
| 144.7 | A | 46, -4.41* | 12, -0.48 | 2, -0.02 |
| 145.2 | A | 47, -3.88* | 8, -0.23 | 5, -0.03 |
| 148.5 | A | 69, -5.80 | 5, -0.17 | 4, -0.03 |
| 152.2 | A | 48, -4.22 | 5, -0.19 | 2, -0.02 |
| 152.8 | A | 60, -5.81 | 3, -0.12 | 2, -0.01 |
| 154.9 | A | 61, -5.23 | 1, -0.03 | 5, -0.03 |
| 158.4 | A | 42, -4.05 | 12, -0.48 | 4, -0.03 |
| 160.5 | A | 50, -4.81 | 4, -0.13 | 2, -0.01 |
| 163.3 | A | 57, -5.62 | 7, -0.27 | 8, -0.06 |
| 167.1 | A | 51, -5.42 | 19, -0.79 | 2, -0.01 |
| 170.4 | A | 58, -5.51 | 18, -0.70 | 2, -0.02 |
| 174.4 | A | 41, -3.69 | 26, -1.02 | 3, -0.03 |
| 175.8 | A | 66, -7.10 | 4, -0.11 | 3, -0.03 |
| 180.9 | A | 60, -6.42 | 7, -0.31 | 3, -0.03 |
| 184.5 | A | 60, -6.58 | 3, -0.14 | 3, -0.02 |
| 186.7 | A | 53, -6.11 | 6, -0.23 | 2, -0.01 |
| 188.9 | A | 33, -3.26 | 2, -0.10 | 3, -0.02 |
| 190.8 | A | 59, -7.40* | 1, -0.04 | 6, -0.05 |
| 196.8 | A | 57, -6.87 | 7, -0.38 | 3, -0.03 |
| 198.1 | A | 62, -6.66 | 12, -0.44 | 3, -0.03 |
| 203.7 | A | 69, -8.13 | 2, -0.12 | 2, -0.02 |
| 204.3 | A | 63, -7.54 | 9, -0.36 | 3, -0.03 |
| 207.1 | A | 68, -8.27 | 0, -0.01 | 1, -0.01 |
| 212.1 | A | 63, -7.74 | 0, 0.00 | 2, -0.02 |
| 215.0 | A | 68, -8.55 | 1, -0.03 | 1, -0.01 |
| 218.6 | A | 71, -9.16 | 4, -0.19 | 1, -0.01 |
| 221.8 | A | 87, -10.84 | 0, -0.02 | 1, -0.01 |
| 223.4 | A | 67, -9.04* | 2, -0.08 | 0, 0.00 |
| 224.8 | A | 73, -9.21 | 1, -0.03 | 1, -0.01 |
| 230.2 | A | 74, -10.17 | 2, -0.08 | 2, -0.02 |
| 232.4 | A | 65, -8.96 | 2, -0.11 | 1, -0.01 |
| 234.9 | A | 72, -9.79* | 1, -0.03 | 1, -0.01 |
| 236.4 | A | 81, -10.92* | 1, -0.05 | 0, 0.00 |
| 239.2 | A | 75, -10.16 | 2, -0.10 | 1, -0.01 |
| 241.0 | A | 74, -10.05 | 1, -0.04 | 2, -0.02 |
| 246.3 | A | 81, -11.51 | 3, -0.17 | 0, 0.00 |
| 247.2 | A | 75, -10.62 | 1, -0.03 | 2, -0.02 |
| 250.1 | A | 79, -11.25 | 1, -0.08 | 0, 0.00 |
| 255.8 | A | 75, -11.16 | 2, -0.12 | 1, -0.01 |
| 260.6 | A | 79, -12.30 | 6, -0.34 | 0, -0.01 |
| 262.4 | A | 73, -10.36 | 3, -0.14 | 1, -0.01 |
| 270.5 | A | 84, -12.98 | 0, -0.03 | 0, -0.01 |
| 271.9 | A | 85, -13.16 | 2, -0.10 | 0, -0.01 |
| 276.6 | A | 72, -11.51 | 1, -0.05 | 1, -0.01 |
| 282.5 | A | 76, -12.03 | 0, -0.02 | 0, 0.00 |
| 285.3 | A | 85, -13.83 | 1, -0.04 | 0, 0.00 |
| 298.6 | A | 80, -13.65 | 0, -0.01 | 0, 0.00 |
| 303.7 | A | 85, -14.83 | 0, -0.01 | 0, 0.00 |
| 305.3 | A | 86, -14.95 | 0, -0.02 | 0, -0.01 |
| 307.8 | A | 83, -14.42 | 0, 0.00 | 2, -0.02 |
| 317.0 | A | 72, -13.50 | 0, -0.01 | 1, -0.01 |
| 320.9 | A | 67, -12.68 | 0, -0.01 | 1, -0.01 |
| 323.6 | A | 73, -13.07 | 0, -0.01 | 1, -0.02 |
| 330.2 | A | 73, -14.29 | 0, -0.01 | 0, 0.00 |
| 332.0 | A | 74, -14.07 | 0, -0.02 | 0, 0.00 |
| 338.3 | A | 78, -15.45 | 0, -0.01 | 0, 0.00 |
| 348.4 | A | 86, -17.56 | 0, 0.00 | 2, -0.03 |
| 350.7 | A | 88, -17.58 | 0, -0.01 | 0, 0.00 |
| 352.2 | A | 88, -17.79 | 0, -0.01 | 0, 0.00 |
| 357.6 | A | 85, -17.31 | 0, 0.00 | 0, -0.01 |
| 365.4 | A | 76, -16.74 | 0, -0.01 | 1, -0.01 |
| 368.9 | A | 88, -18.55 | 0, 0.00 | 0, 0.00 |
| 371.8 | A | 83, -17.91 | 0, 0.00 | 0, 0.00 |
| 377.7 | A | 85, -18.81 | 0, 0.00 | 0, 0.00 |
| 381.6 | A | 88, -19.73 | 0, 0.00 | 0, 0.00 |
| 382.9 | A | 87, -19.41 | 0, 0.00 | 0, 0.00 |
| 387.8 | A | 85, -19.15 | 0, 0.00 | 0, 0.00 |
| 392.5 | A | 70, -17.00 | 0, 0.00 | 0, 0.00 |
| 395.5 | A | 79, -19.04 | 0, 0.00 | 0, 0.00 |
| 397.2 | A | 74, -17.58* | 0, 0.00 | 0, 0.00 |
| 400.7 | A | 76, -19.08 | 0, -0.01 | 0, -0.01 |
| 402.3 | A | 74, -17.16 | 0, 0.00 | 0, 0.00 |
| 403.4 | A | 69, -15.38* | 0, 0.00 | 0, -0.01 |
| 410.2 | A | 68, -17.50* | 0, 0.00 | 0, 0.00 |
| 411.0 | A | 70, -16.51 | 0, 0.00 | 0, 0.00 |
| 413.3 | A | 82, -19.27* | 0, 0.00 | 0, 0.00 |
| 418.6 | A | 61, -13.99 | 0, 0.00 | 0, 0.00 |
| 419.9 | A | 62, -13.60 | 0, -0.01 | 0, 0.00 |
| 425.9 | A | 52, -15.57* | 0, 0.00 | 0, 0.00 |
| 427.5 | A | 55, -12.58* | 0, 0.00 | 0, 0.00 |
| 432.1 | A | 71, -19.68* | 0, -0.01 | 0, -0.01 |
| 435.8 | A | 67, -17.78* | 0, -0.01 | 0, 0.00 |
| 437.1 | A | 57, -12.37* | 0, 0.00 | 0, -0.01 |
| 440.9 | A | 70, -17.93* | 0, 0.00 | 0, 0.00 |
| 445.2 | A | 62, -14.81* | 0, -0.01 | 0, 0.00 |
| 447.8 | A | 81, -20.67* | 0, 0.00 | 0, 0.00 |
| 452.5 | A | 74, -16.27* | 0, 0.00 | 0, 0.00 |
| 455.3 | A | 81, -21.23* | 0, 0.00 | 0, 0.00 |
| 457.6 | A | 73, -17.72 | 0, 0.00 | 0, 0.00 |
| 468.5 | A | 73, -19.51 | 0, 0.00 | 0, 0.00 |
| 471.2 | A | 68, -18.38* | 0, 0.00 | 0, 0.00 |
| 474.9 | A | 73, -19.05* | 0, 0.00 | 0, 0.00 |
| 476.7 | A | 69, -18.33* | 0, 0.00 | 0, 0.00 |
| 478.8 | A | 72, -18.00 | 0, 0.00 | 0, 0.00 |
| 480.9 | A | 74, -17.77* | 0, 0.00 | 0, 0.00 |
| 495.1 | A | 85, -23.47 | 0, 0.00 | 0, 0.00 |
| 500.2 | A | 84, -23.55 | 0, 0.00 | 0, 0.00 |
| 505.7 | A | 89, -25.13 | 0, 0.00 | 0, 0.00 |
| 510.4 | A | 84, -24.20 | 0, 0.00 | 0, 0.00 |
| 529.7 | A | 88, -26.40 | 0, 0.00 | 0, 0.00 |
| 532.1 | A | 87, -26.02 | 0, -0.01 | 0, 0.00 |
| 638.8 | A | 87, -31.63 | 0, 0.00 | 0, 0.00 |
| 662.5 | A | 84, -31.59 | 0, 0.00 | 0, 0.00 |
| 666.9 | A | 95, -36.48 | 0, 0.00 | 0, 0.00 |
| 685.9 | A | 85, -33.00 | 0, 0.00 | 0, 0.00 |
| 700.8 | A | 86, -34.78 | 0, 0.00 | 0, 0.00 |
| 708.4 | A | 92, -37.22 | 0, 0.00 | 0, 0.00 |
| 713.8 | A | 86, -34.88 | 0, 0.00 | 0, 0.00 |
| 716.5 | A | 88, -35.87 | 0, 0.00 | 0, 0.00 |
| 732.5 | A | 85, -35.58 | 0, 0.00 | 0, 0.00 |
| 743.3 | A | 86, -36.35 | 0, 0.00 | 0, 0.00 |
| 755.3 | A | 88, -37.80 | 0, 0.00 | 0, 0.00 |
| 772.1 | A | 85, -38.19 | 0, 0.00 | 0, 0.00 |
| 781.4 | A | 87, -38.45 | 0, 0.00 | 0, 0.00 |
| 784.5 | A | 87, -39.02 | 0, 0.00 | 0, 0.00 |
| 803.1 | A | 82, -37.60 | 0, 0.00 | 0, 0.00 |
| 809.0 | A | 80, -36.44 | 0, 0.00 | 0, 0.00 |
| 815.3 | A | 81, -37.52 | 0, 0.00 | 0, 0.00 |
| 827.0 | A | 81, -38.27 | 0, 0.00 | 0, 0.00 |
| 849.4 | A | 76, -36.83 | 0, 0.00 | 0, 0.00 |
| 862.0 | A | 73, -35.62 | 0, 0.00 | 0, 0.00 |
| 870.4 | A | 72, -35.60 | 0, 0.00 | 0, 0.00 |
| 877.2 | A | 77, -38.17 | 0, 0.00 | 0, 0.00 |
| 884.9 | A | 79, -39.64 | 0, 0.00 | 0, 0.00 |
| 888.6 | A | 78, -38.84 | 0, 0.00 | 0, 0.00 |
| 893.2 | A | 82, -41.67 | 0, 0.00 | 0, 0.00 |
| 901.6 | A | 83, -42.02 | 0, 0.00 | 0, 0.00 |
| 911.3 | A | 79, -40.88 | 0, 0.00 | 0, 0.00 |
| 916.3 | A | 80, -41.48 | 0, 0.00 | 0, 0.00 |
| 920.1 | A | 79, -41.09 | 0, 0.00 | 0, 0.00 |
| 925.2 | A | 82, -42.50 | 0, 0.00 | 0, 0.00 |
| 930.4 | A | 79, -41.25 | 0, 0.00 | 0, 0.00 |
| 943.5 | A | 78, -41.34 | 0, 0.00 | 0, 0.00 |
| 953.2 | A | 78, -41.96 | 0, 0.00 | 0, 0.00 |
| 966.1 | A | 76, -41.34 | 0, 0.00 | 0, 0.00 |

For a small change of mass, or a mode that the element dominates, and unless the mode mixes with a near one of its own symmetry, a shift is close to ω[√(1 − s(1 − m/m′)) − 1], where m and m′ are the two masses and s is the element's share of the kinetic energy. That is exact for a diatomic molecule, and for any mode to first order in the change of mass. For the mode at 925 cm⁻¹ (A) with ¹⁸O that is 925.2 × [√(1 − 0.816 × 0.1111) − 1] = -42.92 cm⁻¹, against -42.50 from the whole matrix. The shifts are harmonic, and leave out the change of volume and the disorder of a mixture of isotopes.

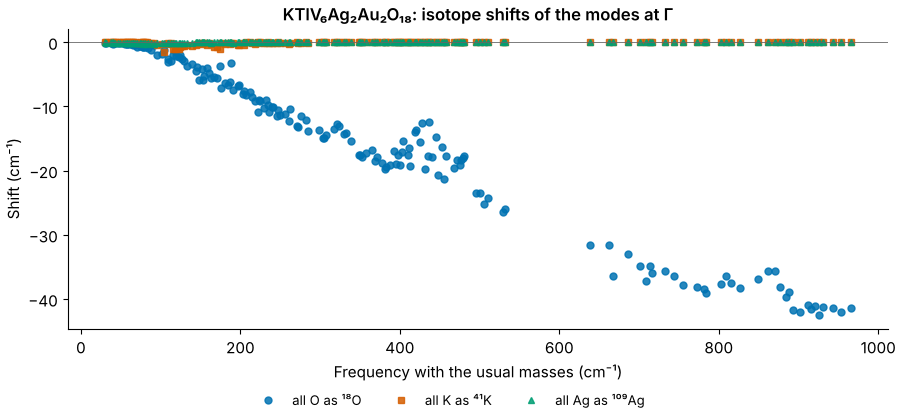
How far each real mode at Γ of ordering F1-2 (P1) moves when all atoms of one element are given another isotope's mass.
